# Surface energies, cleavage and equilibrium shape: CeTm3Ga2, polymorph F1

CeTm3Ga2 is treated as an alloy, with no charges.

## Set-up

The slabs are cut from F1-1, the ordering of polymorph F1 that stands for the most weight at 300 K, 64%. Miller indices refer to the conventional P2_1/m cell with a = 9.453, b = 4.738 and c = 13.110 Å, α = 90.0°, β = 92.8° and γ = 90.0°.

A face's energy γ is what it costs to make a unit of its area, found from a slab with two faces: γ = (E_slab − N e_crystal)/2A, where the slab has N atoms and A is the area of one side. It sets which faces a crystal shows, where it cleaves, and how much small particles or thin films pay for their surface.

The many faces and cuts are ranked first in PET-OMat, an open machine-learned potential trained on PBE and PBE+U, with the D3 dispersion correction added. The faces tried are the lattice's densest planes and those whose planes of atoms lie furthest apart. Each is cut between every two planes of atoms, through a plane whose atoms can be shared between the two sides, and along the path that breaks the weakest bonds, which needn't be flat. Every slab has the crystal's own composition. The lowest cuts are relaxed with their middle held, first in their own symmetry and then after a random shake of 0.1 Å.

## The ranking in PET-OMat

| Face | Spacing of lattice planes (Å) | Widest empty space between planes of atoms (Å) | Faces of its kind, with their opposites |
| --- | --- | --- | --- |
| (001) | 13.09 | 1.00 | 2 |
| (100) | 9.44 | 1.18 | 2 |
| (1 0 −1) | 7.84 | 0.86 | 2 |
| (101) | 7.49 | 0.74 | 2 |
| (1 0 −2) | 5.51 | 1.02 | 2 |
| (102) | 5.26 | 0.93 | 2 |
| (010) | 4.74 | 2.37 | 2 |
| (2 0 −1) | 4.51 | 0.53 | 2 |
| (011) | 4.46 | 0.34 | 4 |
| (201) | 4.37 | 0.55 | 2 |
| (014) | 2.69 | 1.67 | 4 |
| (310) | 2.62 | 1.41 | 4 |

For the cuts that were relaxed the program returned the following, with energies in J/m². Each relaxation has at most 90 steps, and a shake is kept only if it gains over 0.02 J/m² and 4%. A result is rejected if an atom moves over 3 Å, atoms come too close, the slab swells by 2.4 Å or its surface energy falls below −0.03 J/m², which may also drop a real reconstruction. Broken bonds are counted for one surface cell, whose area is given. A bond's cutoff is put in the widest gap among that pair's distances in the crystal, between 1.15 and 1.4 times the shortest, which gives 3.92 Å for Ce–Ce, 3.94 Å for Ce–Ga, 4.21 Å for Ce–Tm, 3.52 Å for Ga–Tm and 3.98 Å for Tm–Tm.

| Face | Atoms | Area (Å²) | Like sides | Broken bonds | Largest move (Å) | As cut | Relaxed | Shaken |
| --- | --- | --- | --- | --- | --- | --- | --- | --- |
| (001) | 24 | 44.8 | no | 2 Ce–Ce, 2 Ce–Ga, 4 Ce–Tm, 5 Ga–Tm, 4 Tm–Tm | 0.52 | 1.186 | 1.096 | 1.096 |
| (100) | 48 | 62.1 | no | 6 Ga–Tm, 7 Ce–Ga, 2 Ce–Ce, 5 Ce–Tm, 5 Tm–Tm | 2.45 | 1.404 | 1.109 | 1.109 |
| (001) | 24 | 44.8 | yes | 6 Ce–Tm, 4 Ga–Tm, 2 Tm–Tm, 2 Ce–Ce, 2 Ce–Ga | 0.30 | 1.161 | 1.128 | 1.127 |
| (1 0 −1) | 48 | 74.8 | no | 4 Ce–Ce, 9 Ce–Ga, 10 Ce–Tm, 4 Tm–Tm, 6 Ga–Tm | 1.23 | 1.312 | 1.139 | 1.139 |
| (010) | 72 | 123.8 | yes | 6 Ce–Ga, 18 Ga–Tm, 3 Ce–Ce, 4 Ce–Tm, 13 Tm–Tm | 0.55 | 1.240 | 1.149 | 1.148 |
| (101) | 96 | 156.7 | no | 12 Ce–Tm, 21 Ga–Tm, 16 Tm–Tm, 4 Ce–Ce, 6 Ce–Ga | 1.63 | 1.276 | 1.150 | 1.146 |
| (101) | 96 | 156.7 | no | 12 Ce–Tm, 21 Ga–Tm, 16 Tm–Tm, 4 Ce–Ce, 6 Ce–Ga | 1.45 | 1.283 | 1.151 | 1.151 |
| (101) | 48 | 78.4 | no | 7 Tm–Tm, 11 Ga–Tm, 5 Ce–Tm, 2 Ce–Ce, 3 Ce–Ga | 1.61 | 1.270 | 1.152 | 1.152 |
| (101) | 48 | 78.4 | no | 7 Ce–Tm, 10 Ga–Tm, 9 Tm–Tm, 2 Ce–Ce, 3 Ce–Ga | 1.49 | 1.283 | 1.153 | 1.145 |
| (1 0 −1) | 48 | 74.8 | no | 2 Ce–Ce, 9 Ce–Ga, 12 Ce–Tm, 4 Tm–Tm, 6 Ga–Tm | 0.61 | 1.262 | 1.159 | 1.159 |
| (001) | 24 | 44.8 | no | 2 Ce–Ce, 4 Ce–Ga, 3 Ce–Tm, 4 Ga–Tm, 5 Tm–Tm | 0.51 | 1.254 | 1.165 | 1.165 |
| (102) | 72 | 111.5 | no | 13 Tm–Tm, 18 Ga–Tm, 9 Ce–Tm, 2 Ce–Ga, 2 Ce–Ce | 0.72 | 1.280 | 1.165 | 1.165 |
| (102) | 72 | 111.5 | yes | 14 Ga–Tm, 4 Ce–Ce, 6 Ce–Ga, 2 Ce–Tm, 10 Tm–Tm | 0.43 | 1.255 | 1.166 | 1.165 |
| (102) | 72 | 111.5 | yes | 18 Ga–Tm, 14 Tm–Tm, 8 Ce–Tm, 2 Ce–Ga, 2 Ce–Ce | 0.73 | 1.281 | 1.167 | 1.166 |
| (001) | 24 | 44.8 | no | 6 Tm–Tm, 4 Ce–Tm, 5 Ga–Tm, 3 Ce–Ga | 0.52 | 1.281 | 1.177 | 1.167 |
| (102) | 72 | 111.5 | yes | 12 Tm–Tm, 18 Ga–Tm, 10 Ce–Tm, 2 Ce–Ga, 2 Ce–Ce | 0.51 | 1.280 | 1.181 | 1.173 |
| (1 0 −1) | 48 | 74.8 | yes | 12 Ce–Tm, 8 Ce–Ga, 2 Ce–Ce, 4 Tm–Tm, 6 Ga–Tm | 0.20 | 1.233 | 1.187 | 1.180 |
| (011) | 72 | 131.6 | no | 5 Ce–Tm, 16 Tm–Tm, 20 Ga–Tm, 7 Ce–Ga, 3 Ce–Ce | 0.83 | 1.344 | 1.193 | 1.193 |
| (011) | 72 | 131.6 | no | 7 Ce–Ga, 21 Ga–Tm, 5 Ce–Tm, 16 Tm–Tm, 3 Ce–Ce | 1.35 | 1.360 | 1.208 | 1.208 |
| (011) | 72 | 131.6 | yes | 18 Ga–Tm, 8 Ce–Ga, 15 Tm–Tm, 6 Ce–Tm, 3 Ce–Ce | 0.72 | 1.334 | 1.210 | 1.210 |
| (101) | 48 | 78.4 | no | 2 Ce–Ce, 4 Ce–Ga, 7 Ce–Tm, 10 Ga–Tm, 9 Tm–Tm | 2.43 | 1.363 | 1.211 | 1.206 |
| (011) | 72 | 131.6 | yes | 20 Ga–Tm, 15 Tm–Tm, 6 Ce–Tm, 8 Ce–Ga, 3 Ce–Ce | 1.03 | 1.393 | 1.212 | 1.212 |
| (011) | 72 | 131.6 | no | 19 Ga–Tm, 7 Ce–Ga, 14 Tm–Tm, 7 Ce–Tm, 3 Ce–Ce | 1.17 | 1.369 | 1.223 | 1.223 |
| (1 0 −2) | 72 | 106.5 | no | 9 Ce–Ga, 12 Ga–Tm, 13 Tm–Tm, 9 Ce–Tm, 2 Ce–Ce | 1.61 | 1.373 | 1.227 | 1.227 |
| (014) | 96 | 217.8 | yes | 10 Ce–Ga, 26 Ga–Tm, 12 Ce–Tm, 21 Tm–Tm, 3 Ce–Ce | 0.29 | 1.271 | 1.230 | 1.229 |
| (101) | 96 | 156.7 | yes | 32 Ga–Tm, 16 Ce–Tm, 12 Tm–Tm | 0.48 | 1.324 | 1.233 | 1.233 |
| (201) | 72 | 134.1 | yes | 12 Tm–Tm, 12 Ce–Tm, 18 Ga–Tm, 6 Ce–Ga, 2 Ce–Ce | 0.62 | 1.312 | 1.244 | 1.238 |
| (100) | 48 | 62.1 | no | 8 Ce–Ga, 5 Ga–Tm, 2 Ce–Ce, 5 Ce–Tm, 5 Tm–Tm | 1.21 | 1.442 | 1.248 | 1.248 |
| (011) | 72 | 131.6 | yes | 8 Ce–Tm, 6 Ce–Ga, 3 Ce–Ce, 20 Ga–Tm, 13 Tm–Tm | 1.28 | 1.364 | 1.248 | 1.248 |
| (100) | 48 | 62.1 | no | 4 Tm–Tm, 6 Ga–Tm, 6 Ce–Tm, 7 Ce–Ga, 2 Ce–Ce | 1.23 | 1.382 | 1.254 | 1.254 |
| (310) | 96 | 223.7 | yes | 3 Ce–Ce, 10 Ce–Ga, 12 Ce–Tm, 30 Ga–Tm, 21 Tm–Tm | 0.48 | 1.313 | 1.254 | 1.254 |
| (201) | 72 | 134.1 | no | 11 Ce–Tm, 13 Tm–Tm, 19 Ga–Tm, 6 Ce–Ga, 2 Ce–Ce | 0.78 | 1.357 | 1.258 | 1.254 |
| (1 0 −2) | 72 | 106.5 | no | 9 Ce–Tm, 8 Ce–Ga, 2 Ce–Ce, 12 Ga–Tm, 13 Tm–Tm | 0.49 | 1.349 | 1.259 | 1.259 |
| (100) | 48 | 62.1 | yes | 2 Ce–Ce, 6 Ce–Ga, 6 Ce–Tm, 4 Tm–Tm, 6 Ga–Tm | 0.91 | 1.338 | 1.259 | 1.259 |
| (310) | 96 | 223.7 | no | 30 Ga–Tm, 11 Ce–Ga, 16 Ce–Tm, 21 Tm–Tm, 3 Ce–Ce | 0.53 | 1.347 | 1.261 | 1.261 |
| (1 0 −2) | 72 | 106.5 | yes | 14 Tm–Tm, 12 Ga–Tm, 8 Ce–Tm, 8 Ce–Ga, 2 Ce–Ce | 0.38 | 1.348 | 1.270 | 1.270 |
| (1 0 −1) | 48 | 74.8 | no | 10 Ce–Ga, 10 Ce–Tm, 4 Tm–Tm, 6 Ga–Tm | 0.40 | 1.334 | 1.275 | 1.265 |
| (201) | 72 | 134.1 | yes | 4 Ce–Ce, 6 Ce–Ga, 8 Ce–Tm, 20 Ga–Tm, 14 Tm–Tm | 0.59 | 1.343 | 1.275 | 1.267 |
| (1 0 −2) | 72 | 106.5 | no | 16 Ce–Tm, 10 Ce–Ga, 4 Ce–Ce, 11 Ga–Tm, 8 Tm–Tm | 0.76 | 1.352 | 1.277 | 1.276 |
| (1 0 −2) | 72 | 106.5 | yes | 14 Ga–Tm, 6 Ce–Ga, 6 Ce–Tm, 10 Tm–Tm | 0.45 | 1.369 | 1.289 | 1.289 |
| (014) | 96 | 217.8 | no | 28 Tm–Tm, 32 Ga–Tm, 11 Ce–Tm, 5 Ce–Ce, 12 Ce–Ga | 2.10 | 1.433 | 1.290 | 1.290 |
| (2 0 −1) | 72 | 130.0 | no | 21 Ce–Tm, 15 Ce–Ga, 2 Ce–Ce, 11 Ga–Tm, 9 Tm–Tm | 0.85 | 1.365 | 1.296 | 1.294 |
| (201) | 72 | 134.1 | no | 9 Ce–Ga, 16 Ga–Tm, 12 Tm–Tm, 12 Ce–Tm, 2 Ce–Ce | 0.71 | 1.357 | 1.297 | 1.293 |
| (2 0 −1) | 72 | 130.0 | yes | 14 Ce–Ga, 12 Ga–Tm, 8 Tm–Tm, 18 Ce–Tm | 0.77 | 1.369 | 1.304 | 1.304 |
| (201) | 72 | 134.1 | no | 9 Ce–Ga, 17 Ga–Tm, 11 Ce–Tm, 13 Tm–Tm, 2 Ce–Ce | 0.81 | 1.402 | 1.311 | 1.306 |
| (2 0 −1) | 72 | 130.0 | no | 18 Ga–Tm, 16 Tm–Tm, 10 Ce–Tm, 7 Ce–Ga | 0.71 | 1.401 | 1.311 | 1.311 |
| (310) | 96 | 223.7 | no | 20 Ce–Tm, 21 Tm–Tm, 28 Ga–Tm, 15 Ce–Ga, 3 Ce–Ce | 1.19 | 1.416 | 1.312 | 1.312 |
| (014) | 96 | 217.8 | yes | 32 Ga–Tm, 27 Tm–Tm, 12 Ce–Tm, 5 Ce–Ce, 12 Ce–Ga | 2.12 | 1.448 | 1.314 | 1.313 |
| (310) | 96 | 223.7 | yes | 20 Ce–Tm, 26 Ga–Tm, 21 Tm–Tm, 18 Ce–Ga, 3 Ce–Ce | 2.87 | 1.472 | 1.318 | 1.317 |
| (2 0 −1) | 144 | 259.9 | no | 38 Ga–Tm, 14 Ce–Ga, 20 Ce–Tm, 32 Tm–Tm | 1.02 | 1.429 | 1.327 | 1.327 |
| (100) | 48 | 62.1 | no | 9 Ce–Tm, 7 Ce–Ga, 5 Ga–Tm, 5 Tm–Tm | 0.46 | 1.403 | 1.333 | 1.331 |
| (014) | 96 | 217.8 | no | 27 Tm–Tm, 32 Ga–Tm, 12 Ce–Tm, 5 Ce–Ce, 12 Ce–Ga | 0.98 | 1.437 | 1.337 | 1.337 |
| (2 0 −1) | 144 | 259.9 | no | 38 Ga–Tm, 14 Ce–Ga, 20 Ce–Tm, 32 Tm–Tm | 0.74 | 1.432 | 1.339 | 1.339 |
| (2 0 −1) | 144 | 259.9 | no | 37 Ga–Tm, 31 Tm–Tm, 21 Ce–Tm, 14 Ce–Ga | 1.00 | 1.438 | 1.339 | 1.339 |
| (201) | 72 | 134.1 | yes | 12 Ce–Ga, 14 Ga–Tm, 12 Tm–Tm, 12 Ce–Tm, 2 Ce–Ce | 0.31 | 1.404 | 1.352 | 1.347 |
| (2 0 −1) | 72 | 130.0 | yes | 14 Ce–Ga, 14 Ga–Tm, 14 Ce–Tm, 12 Tm–Tm | 0.42 | 1.469 | 1.398 | 1.398 |
| (1 0 −1) | 48 | 74.8 | yes | 18 Tm–Tm, 12 Ga–Tm | 0.31 | 1.466 | 1.401 | 1.400 |
| (310) | 96 | 223.7 | yes | 29 Tm–Tm, 20 Ce–Tm, 38 Ga–Tm, 14 Ce–Ga, 3 Ce–Ce | 2.10 | 1.662 | 1.426 | 1.425 |
| (100) | 48 | 62.1 | yes | 10 Tm–Tm, 12 Ga–Tm, 2 Ce–Tm | 0.22 | 1.494 | 1.453 | 1.453 |
| (201) | 72 | 134.1 | yes | 16 Tm–Tm, 24 Ga–Tm, 10 Ce–Tm, 6 Ce–Ga | 0.37 | 1.548 | 1.486 | 1.484 |
| (001) | 24 | 44.8 | yes | 10 Tm–Tm, 8 Ga–Tm | 0.22 | 1.540 | 1.494 | 1.494 |
| (102) | 72 | 111.5 | yes | 6 Ce–Ga, 20 Ga–Tm, 16 Tm–Tm, 8 Ce–Tm | 0.55 | 1.623 | 1.551 | 1.546 |

A face's best cut is its lowest, though a tie within 5% goes to one with like sides, and then to the one with fewest atoms. The whole ranking took 6 minutes on a machine with 16 CPU cores.

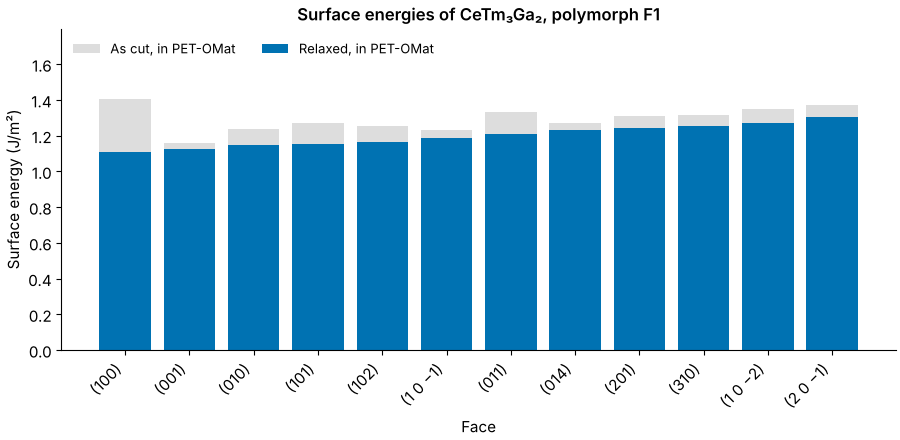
The energy of each face's best cut, before and after relaxing in PET-OMat.

## The equilibrium shape

By Wulff's construction, the shape of least surface energy for its volume has each face at a distance from the centre in proportion to its γ. A face whose plane lies outside the others' doesn't appear. Where a slab's sides differ, both get their mean energy.

| Face | γ (J/m²) | Share of the area |
| --- | --- | --- |
| (100) | 1.109 | 10% |
| (001) | 1.128 | 10% |
| (010) | 1.149 | 11% |
| (101) | 1.152 | 8% |
| (102) | 1.166 | 6% |
| (1 0 −1) | 1.187 | 11% |
| (011) | 1.210 | 13% |
| (014) | 1.230 | 15% |
| (201) | 1.244 | none |
| (310) | 1.254 | 15% |
| (1 0 −2) | 1.270 | 2% |
| (2 0 −1) | 1.304 | none |

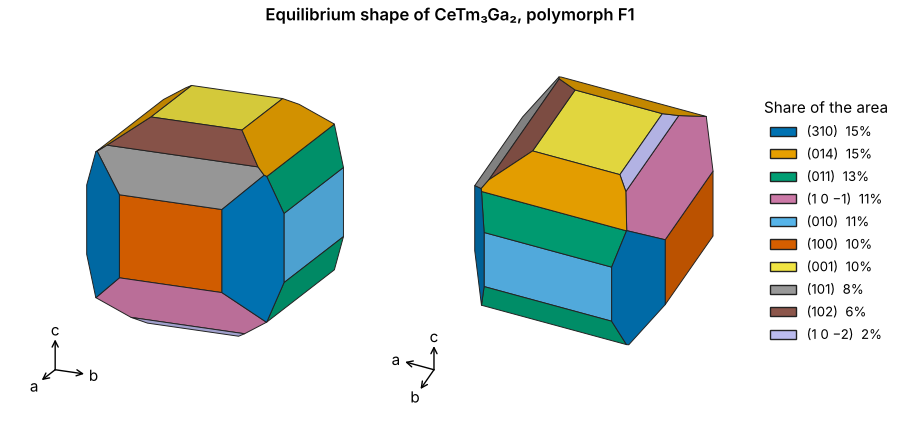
The equilibrium shape by Wulff's construction from PET-OMat's surface energies, seen from two directions. Faces that symmetry makes equal share a colour with their opposites, and the arrows are the cell's edges.

The mean over the area is Σ share × γ = 1.186 J/m², and the faces' spread about it is 4% of that. With the distances in units of γ, the shape has an area of 21.61 and a volume of 8.544, so its shape factor A/V^(2/3) is 5.17, against (36π)^(1/3) = 4.84 for a sphere. The crystal has 24.44 Å³ an atom, so a particle whose volume is that of a cube of side L has a surface energy per atom of 74.04 meV/Å² × 5.17 × 24.44 Å³/L, which is 187 meV for 5 nm, 47 meV for 20 nm and 9 meV for 100 nm.

## The slabs' thickness

Low cuts are relaxed again in PET-OMat, and then with more repeats and a deeper skin of free atoms. They aren't shaken, so they can lie above the ranking's values. It returned:

| Face | Atoms | Thickness (Å) | Energy (eV) | Crystal's energy per atom (eV) | γ (J/m²) |
| --- | --- | --- | --- | --- | --- |
| (100) | 48 | 18.59 | −230.0787 | −4.972437 | 1.1089 |
| (100) | 72 | 28.04 | −350.2233 | −4.972437 | 1.0049 |
| (100) | 96 | 37.48 | −469.6062 | −4.972437 | 0.9992 |
| (1 0 −1) | 48 | 15.12 | −227.6036 | −4.972511 | 1.1868 |
| (1 0 −1) | 72 | 22.96 | −347.2430 | −4.972511 | 1.1547 |
| (1 0 −1) | 96 | 30.81 | −466.7124 | −4.972511 | 1.1409 |
| (001) | 24 | 12.53 | −113.0329 | −4.972475 | 1.1279 |
| (001) | 48 | 25.62 | −232.4824 | −4.972475 | 1.1082 |
| (001) | 72 | 38.72 | −351.9049 | −4.972475 | 1.0934 |

## Result

No slab of F1-1 was finished in DFT. In PET-OMat the lowest face is (100) at 1.11 J/m². Its cut breaks 6 Ga–Tm bonds, 7 Ce–Ga bonds, 2 Ce–Ce bonds, 5 Ce–Tm bonds and 5 Tm–Tm bonds in each surface cell. Making two such faces takes 2γ = 2.22 J/m², or 138 meV/Å². In PET-OMat the 12 faces run from 1.11 to 1.30 J/m².

By PET-OMat's energies the equilibrium crystal has the most area on (310) (15% of its area), (014) (15%) and (011) (13%), with a mean of 1.19 J/m².

## Limits

The faces are clean, in vacuum and at 0 K, and have the crystal's own composition. A rearrangement that one shake missed, a reconstruction in a larger cell, another termination or adsorbed molecules could lower them. F1-50, which stands for 35% of the weight at 300 K, has no slab in DFT. In PET-OMat an atom moves over 2 Å on (100), which may be a reaction. DFT didn't check that, and the ranking depends on it. On the crystal as DFT relaxed it, the largest force was 0.64 eV/Å in PET-MAD and 0.27 in PET-OMat. (001) has no DFT value, since its run didn't finish. (100) has no DFT value, since its run didn't finish. PET-OMat's values have no error bar, and it has no explicit spins, though this crystal is a magnet.
